# The vibrations of Li18ScAlCrGa2FeP12

The nominal charges in Li18ScAlCrGa2FeP12 are Li +1, Sc +3, Al +3, Cr +3, Ga +3, Fe +3 and P -3. These are the harmonic vibrations of its low states, in a learned interatomic potential.

## S1, at 0.0 meV/atom

Harmonic phonons, in a supercell of 72 atoms: the mean frequency is 8.54 THz and the highest 13.85 THz.
At the few wave vectors tested for instability, no mode lies below 0.3i THz.
The zero-point energy is 53.0 meV/atom. The vibrational free energy is 24.6 meV/atom at 300 K and -199.3 at 900 K, with entropies of 2.55 and 5.63 k per atom.

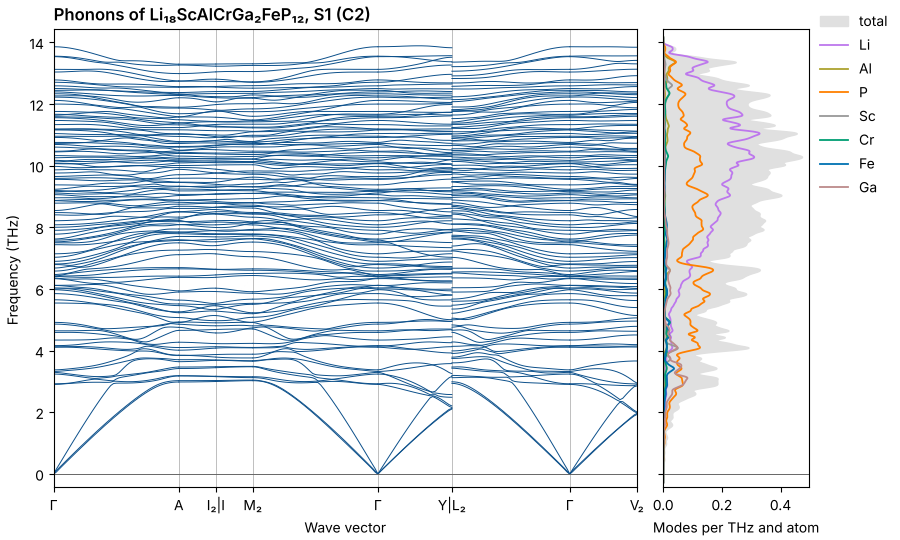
The phonon dispersion of S1, the lowest state, and its density of states by element, from finite displacements in a supercell of 576 atoms in the learned potential, with no splitting of longitudinal and transverse optical modes at Γ. No branch is imaginary. The top tenth of the frequency range, which ends near 13.9 THz, is 65% Li and 18% P by kinetic energy, and the lowest 15% of the modes are 43% P and 23% Ga.

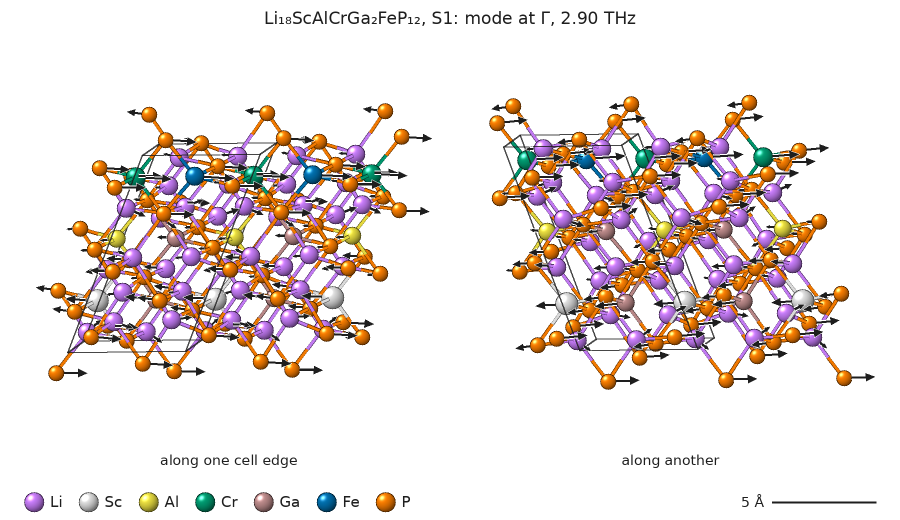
The lowest optical mode at Γ, in S1: 2.90 THz (97 cm⁻¹). By kinetic energy it is 38% P, 20% Fe, 16% Ga and 14% Cr. The arrows give the atoms' displacements, much enlarged and seen along two edges of the cell. Those under 15% of the largest are left out.

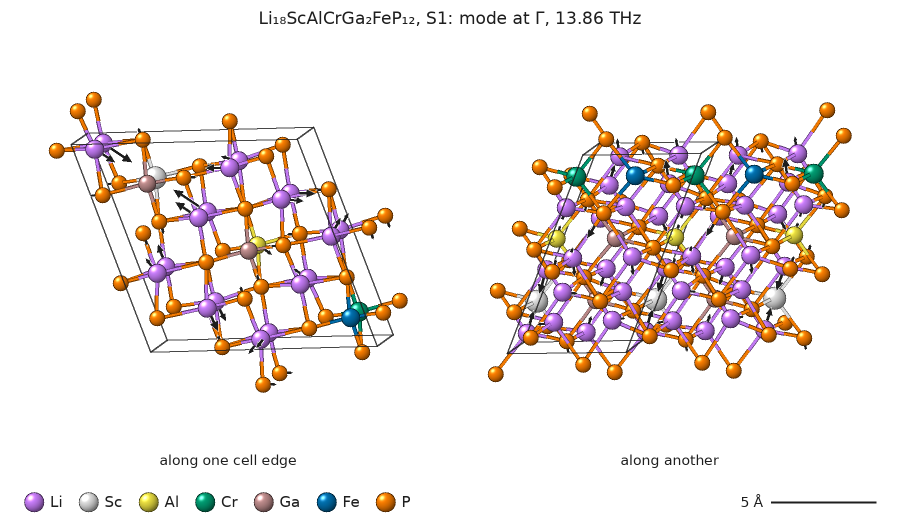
The highest mode at Γ, in S1: 13.86 THz (462 cm⁻¹). By kinetic energy it is 76% Li and 17% P. The arrows give the atoms' displacements, much enlarged and seen along two edges of the cell. Those under 15% of the largest are left out.

## S194, at +20.5 meV/atom

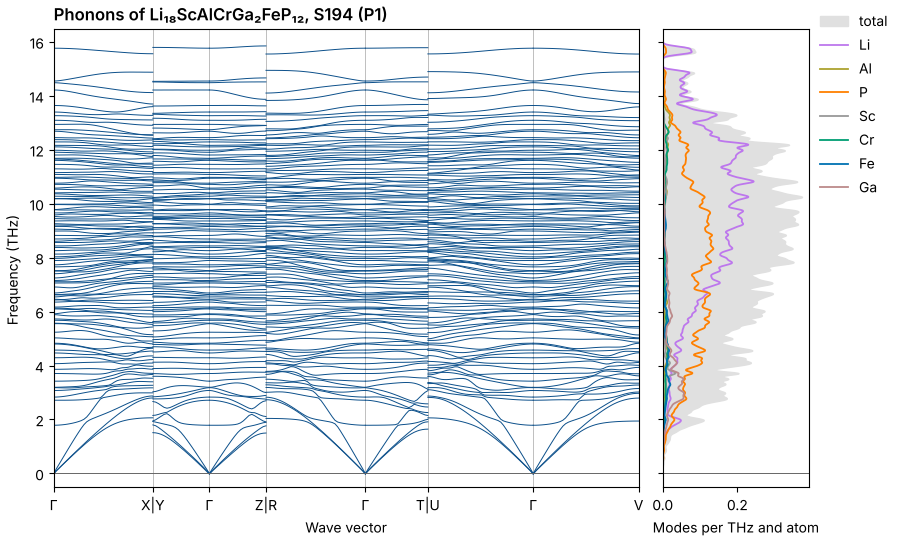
The phonon dispersion of S194, at +20.5 meV/atom, and its density of states by element, from finite displacements in a supercell of 576 atoms in the learned potential, with no splitting of longitudinal and transverse optical modes at Γ. No branch is imaginary by more than 0.1i THz. The top tenth of the frequency range, which ends near 15.9 THz, is 88% Li by kinetic energy, and the lowest 15% of the modes are 40% P, 21% Ga and 17% Li.
